# Powder patterns and thermal motion: PtPb3Cl10, polymorph S6

DFT here is VASP in r²SCAN+rVV10.

The nominal charges in PtPb3Cl10 are Pt +4, Pb +2 and Cl -1.

The phonons here are calculated in the learned interatomic potential that was used for the structure search.

A powder pattern is how a laboratory would recognise the phase. The lines' places follow from the cell by Bragg's law, λ = 2d sin θ, and their strengths from the structure factor F = Σ f·exp(−2π² g·U·g)·exp(2πi g·r), summed over the atoms. Here g is the reciprocal vector of length 1/d, r an atom's place, U its tensor of mean square displacements, and f its scattering strength. For X-rays f starts at the atomic number and falls with sin θ/λ, and for neutrons it's a fixed length, which doesn't grow with the atomic number. Both come from standard tables for neutral, natural atoms. The wavelength is set to λ = 1.5406 Å (copper Kα₁) throughout.

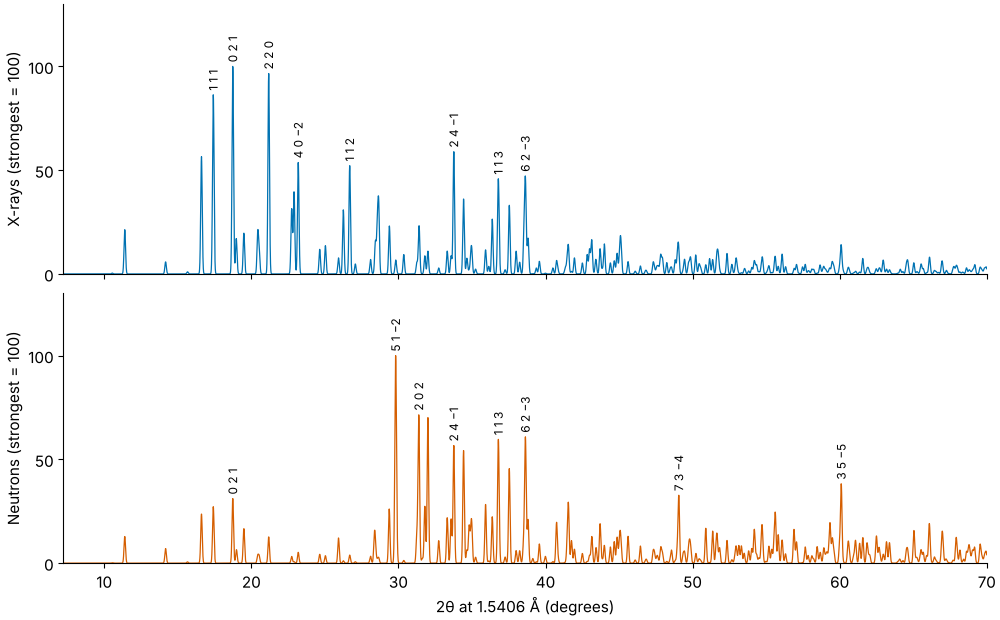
The calculated powder pattern of S6, for X-rays (top) and neutrons (bottom). Lines are given a full width of 0.12°, and some strong peaks are labelled, in the conventional cell of S6, by the reflection that adds the most at their top.

## Polymorph S6

DFT's static cell, in Cc, has a = 15.390, b = 11.279 and c = 10.687 Å, with α = 90.0°, β = 126.6° and γ = 90.0°. The thermal strain comes from the learned potential's phonons in twelve strained cells. To first order it is the elastic compliance times Σ E·γ/V, where E is a mode's energy with its zero-point part, γ its Grüneisen tensor and V the volume. At 300 K that gives 0.88%, 0.26% and 0.55% along a, b and c. The cell then has a = 15.525, b = 11.309 and c = 10.745 Å, with α = 90.0°, β = 126.4° and γ = 90.0°, which is 1.9% larger in volume. The fractional coordinates are left as DFT's.

### Thermal motion

An atom of mass m has U = Σ E·e·e*/(m·ω²), averaged over the mesh's wave vectors and summed over the branches, where E is a mode's energy with its zero-point part and e the atom's part of its eigenvector. These come from the learned potential's harmonic phonons, on a mesh of 8×8×8. A finite mesh misses a little of the longest waves' motion. At 300 K the distinct sites have the following, in Å², with B = 8π²U for the mean.

| Element and Wyckoff letter | x | y | z | Least U | Middle | Greatest | Mean U | B |
| --- | --- | --- | --- | --- | --- | --- | --- | --- |
| Cl a | 0.7371 | 0.1704 | 0.0951 | 0.0166 | 0.0212 | 0.0395 | 0.0258 | 2.04 |
| Cl a | 0.9999 | 0.9096 | 0.8251 | 0.0172 | 0.0224 | 0.0421 | 0.0272 | 2.15 |
| Cl a | 0.8985 | 0.3690 | 0.7976 | 0.0175 | 0.0252 | 0.0257 | 0.0228 | 1.80 |
| Cl a | 0.5052 | 0.6369 | 0.6304 | 0.0167 | 0.0260 | 0.0416 | 0.0281 | 2.22 |
| Cl a | 0.7507 | 0.7811 | 0.9090 | 0.0166 | 0.0309 | 0.0444 | 0.0306 | 2.42 |
| Cl a | 0.9239 | 0.6555 | 0.8666 | 0.0155 | 0.0222 | 0.0353 | 0.0244 | 1.92 |
| Cl a | 0.8231 | 0.9522 | 0.3485 | 0.0149 | 0.0242 | 0.0684 | 0.0359 | 2.83 |
| Cl a | 0.1117 | 0.8103 | 0.5794 | 0.0165 | 0.0293 | 0.0725 | 0.0395 | 3.12 |
| Cl a | 0.7574 | 0.4558 | 0.9539 | 0.0157 | 0.0233 | 0.0415 | 0.0268 | 2.12 |
| Cl a | 0.5569 | 0.9637 | 0.1966 | 0.0167 | 0.0212 | 0.0474 | 0.0284 | 2.24 |
| Pt a | 0.8736 | 0.8500 | 0.8644 | 0.0130 | 0.0143 | 0.0200 | 0.0158 | 1.25 |
| Pb a | 0.7018 | 0.5424 | 0.6677 | 0.0193 | 0.0218 | 0.0317 | 0.0243 | 1.92 |
| Pb a | 0.6237 | 0.0762 | 0.4939 | 0.0228 | 0.0249 | 0.0264 | 0.0247 | 1.95 |
| Pb a | 0.9168 | 0.7227 | 0.5534 | 0.0198 | 0.0260 | 0.0304 | 0.0254 | 2.01 |

| T (K) | Mean U of Cl | Mean U of Pt | Mean U of Pb |
| --- | --- | --- | --- |
| 0 | 0.0041 | 0.0013 | 0.0019 |
| 100 | 0.0106 | 0.0054 | 0.0084 |
| 200 | 0.0196 | 0.0106 | 0.0166 |
| 300 | 0.0290 | 0.0158 | 0.0248 |
| 400 | 0.0384 | 0.0210 | 0.0330 |
| 600 | 0.0573 | 0.0314 | 0.0495 |
| 900 | 0.0859 | 0.0471 | 0.0742 |

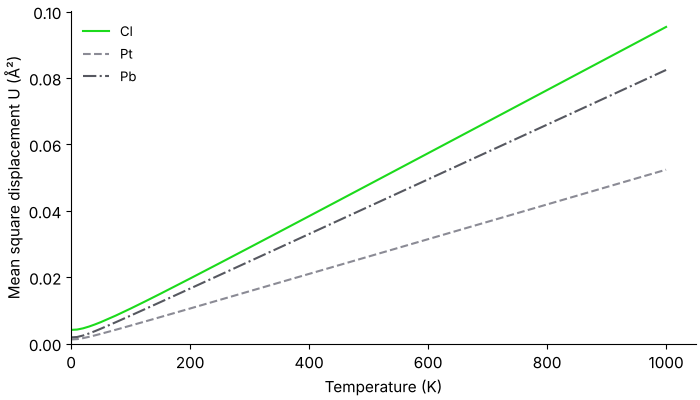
The harmonic mean square displacement along one direction in S6, averaged over directions and over each element's atoms. What remains at 0 K is zero-point motion.

### The strongest X-ray line, worked through

For 0 2 1, d = 4.7319 Å, so 2θ = 18.74° and sin θ/λ = 0.1057 per Å. Each element's sum is over its atoms in the calculated cell of 28, and holds their phases and thermal factors.

| Element | f (electrons) | Sum, real part | Imaginary part |
| --- | --- | --- | --- |
| Cl | 15.06 | −1.212 | −0.162 |
| Pt | 73.74 | −1.413 | −1.235 |
| Pb | 77.23 | 1.020 | −2.713 |

Adding f times each sum gives |F| = 306.1 electrons. The line's strength is |F|² times the number of equivalent reflections, 4, times the Lorentz and polarisation factor (1 + cos²2θ)/(sin²θ·cos θ) = 72.5. Neutrons have the same form without the factor 1 + cos²2θ.

### Lines

From 2θ = 3.1° to 70°, 296 distinct reflections reach 1% of the strongest for X-rays or for neutrons. These are the 150 strongest. Reflections that overlap are listed apart.

| h k l | d (Å) | 2θ (°) | Equivalents | X-ray F (electrons) | X-ray strength (strongest = 100) | Neutron F (fm) | Neutron strength (strongest = 100) |
| --- | --- | --- | --- | --- | --- | --- | --- |
| 1 1 −1 | 7.7593 | 11.39 | 4 | 85.1 | 21.3 | 16.5 | 18.3 |
| 2 0 0 | 6.2448 | 14.17 | 2 | 78.5 | 5.8 | 21.4 | 10.0 |
| 2 0 −2 | 5.3331 | 16.61 | 2 | 287.4 | 56.5 | 45.9 | 33.7 |
| 1 1 1 | 5.0888 | 17.41 | 4 | 263.8 | 86.3 | 36.5 | 38.8 |
| 0 2 1 | 4.7319 | 18.74 | 4 | 306.1 | 100.0 | 41.9 | 44.4 |
| 1 1 −2 | 4.6750 | 18.97 | 4 | 109.7 | 12.5 | 10.1 | 2.5 |
| 3 1 −1 | 4.6682 | 19.00 | 4 | 69.6 | 5.0 | 16.9 | 7.0 |
| 2 2 −1 | 4.5503 | 19.49 | 4 | 141.3 | 19.6 | 31.9 | 23.7 |
| 3 1 −2 | 4.3427 | 20.43 | 4 | 147.3 | 19.4 | 15.5 | 5.1 |
| 0 0 2 | 4.3221 | 20.53 | 2 | 155.8 | 10.7 | 21.2 | 4.7 |
| 2 2 0 | 4.1914 | 21.18 | 4 | 341.3 | 96.5 | 30.1 | 18.0 |
| 3 1 0 | 3.9068 | 22.74 | 4 | 208.9 | 31.2 | 16.3 | 4.6 |
| 2 2 −2 | 3.8796 | 22.90 | 4 | 236.5 | 39.4 | 7.6 | 1.0 |
| 4 0 −2 | 3.8327 | 23.19 | 2 | 395.6 | 53.7 | 29.8 | 7.4 |
| 1 3 0 | 3.6087 | 24.65 | 4 | 140.1 | 11.8 | 20.2 | 6.1 |
| 1 3 −1 | 3.5541 | 25.03 | 4 | 152.6 | 13.6 | 18.8 | 5.1 |
| 0 2 2 | 3.4338 | 25.93 | 4 | 119.4 | 7.7 | 35.8 | 17.3 |
| 3 1 −3 | 3.3917 | 26.25 | 4 | 241.6 | 30.8 | 11.1 | 1.6 |
| 1 1 2 | 3.3376 | 26.69 | 4 | 319.8 | 52.2 | 20.9 | 5.5 |
| 4 2 −2 | 3.1726 | 28.10 | 4 | 123.4 | 7.0 | 20.3 | 4.8 |
| 1 3 1 | 3.1439 | 28.37 | 4 | 40.6 | 0.7 | 39.3 | 17.5 |
| 1 1 −3 | 3.1363 | 28.44 | 4 | 183.1 | 15.0 | 30.5 | 10.5 |
| 4 0 0 | 3.1224 | 28.56 | 2 | 314.8 | 21.9 | 19.7 | 2.2 |
| 4 2 −1 | 3.1126 | 28.66 | 4 | 269.5 | 31.9 | 17.9 | 3.5 |
| 1 3 −2 | 3.0385 | 29.37 | 4 | 130.5 | 7.1 | 53.3 | 30.2 |
| 3 3 −1 | 3.0367 | 29.39 | 4 | 198.2 | 16.3 | 26.4 | 7.4 |
| 2 2 −3 | 2.9969 | 29.79 | 4 | 59.5 | 1.4 | 78.5 | 63.7 |
| 5 1 −2 | 2.9936 | 29.82 | 4 | 112.3 | 5.1 | 85.9 | 76.1 |
| 3 1 1 | 2.9893 | 29.87 | 4 | 40.1 | 0.6 | 42.0 | 18.2 |
| 3 3 −2 | 2.9414 | 30.36 | 4 | 155.0 | 9.3 | 13.6 | 1.9 |
| 4 2 −3 | 2.8600 | 31.25 | 4 | 120.7 | 5.3 | 43.9 | 18.2 |
| 2 0 2 | 2.8492 | 31.37 | 2 | 158.3 | 4.5 | 122.7 | 70.7 |
| 5 1 −3 | 2.8458 | 31.41 | 4 | 233.3 | 19.6 | 63.0 | 37.2 |
| 5 1 −1 | 2.8121 | 31.80 | 4 | 157.7 | 8.7 | 65.3 | 39.0 |
| 3 3 0 | 2.7943 | 32.00 | 4 | 178.1 | 11.0 | 105.2 | 100.0 |
| 4 2 0 | 2.7333 | 32.74 | 4 | 93.4 | 2.9 | 42.2 | 15.4 |
| 0 4 1 | 2.6871 | 33.32 | 4 | 186.2 | 11.0 | 61.0 | 31.2 |
| 4 0 −4 | 2.6665 | 33.58 | 2 | 236.3 | 8.7 | 85.6 | 30.3 |
| 2 4 −1 | 2.6525 | 33.76 | 4 | 436.9 | 58.8 | 99.3 | 80.8 |
| 3 1 −4 | 2.6029 | 34.43 | 4 | 349.5 | 36.1 | 99.0 | 77.4 |
| 3 3 −3 | 2.5864 | 34.65 | 4 | 161.2 | 7.6 | 33.8 | 8.9 |
| 2 4 0 | 2.5755 | 34.81 | 4 | 74.5 | 1.6 | 56.7 | 24.9 |
| 0 2 3 | 2.5673 | 34.92 | 4 | 83.0 | 2.0 | 30.0 | 6.9 |
| 2 0 −4 | 2.5672 | 34.92 | 2 | 191.0 | 5.2 | 47.7 | 8.7 |
| 6 0 −2 | 2.5626 | 34.99 | 2 | 251.4 | 9.0 | 68.3 | 17.9 |
| 2 4 −2 | 2.4979 | 35.92 | 4 | 207.6 | 11.6 | 74.3 | 40.3 |
| 1 3 −3 | 2.4677 | 36.38 | 4 | 317.4 | 26.4 | 66.8 | 31.9 |
| 1 1 3 | 2.4420 | 36.77 | 4 | 344.4 | 30.3 | 87.3 | 53.3 |
| 5 1 0 | 2.4391 | 36.82 | 4 | 280.5 | 20.1 | 76.3 | 40.6 |
| 3 3 1 | 2.3941 | 37.54 | 4 | 365.3 | 32.6 | 96.1 | 62.2 |
| 0 4 2 | 2.3660 | 38.00 | 4 | 214.6 | 11.0 | 36.3 | 8.7 |
| 6 0 −4 | 2.3516 | 38.24 | 2 | 219.7 | 5.7 | 51.2 | 8.6 |
| 6 2 −2 | 2.3341 | 38.54 | 4 | 297.8 | 20.4 | 46.5 | 13.9 |
| 1 1 −4 | 2.3291 | 38.63 | 4 | 287.9 | 19.0 | 67.6 | 29.3 |
| 6 2 −3 | 2.3284 | 38.64 | 4 | 311.3 | 22.2 | 91.5 | 53.6 |
| 5 3 −3 | 2.3185 | 38.81 | 4 | 191.0 | 8.3 | 61.9 | 24.3 |
| 2 4 1 | 2.3178 | 38.82 | 4 | 193.6 | 8.5 | 28.5 | 5.2 |
| 4 4 −2 | 2.2752 | 39.58 | 4 | 167.3 | 6.1 | 46.3 | 13.2 |
| 1 5 −1 | 2.2125 | 40.75 | 4 | 174.2 | 6.2 | 68.7 | 27.4 |
| 7 1 −3 | 2.1754 | 41.48 | 4 | 182.8 | 6.5 | 48.6 | 13.3 |
| 6 2 −4 | 2.1713 | 41.56 | 4 | 247.1 | 11.9 | 81.8 | 37.6 |
| 0 0 4 | 2.1611 | 41.76 | 2 | 113.0 | 1.2 | 74.6 | 15.5 |
| 4 4 −3 | 2.1512 | 41.96 | 4 | 201.2 | 7.7 | 41.7 | 9.6 |
| 7 1 −2 | 2.1251 | 42.50 | 4 | 168.6 | 5.3 | 35.1 | 6.7 |
| 5 3 −4 | 2.1096 | 42.83 | 4 | 225.5 | 9.3 | 14.5 | 1.1 |
| 1 5 1 | 2.1022 | 42.99 | 4 | 254.1 | 11.7 | 31.3 | 5.2 |
| 7 1 −4 | 2.0944 | 43.16 | 4 | 206.5 | 7.6 | 49.2 | 12.7 |
| 6 0 0 | 2.0816 | 43.44 | 2 | 184.8 | 3.0 | 63.0 | 10.3 |
| 1 5 −2 | 2.0698 | 43.70 | 4 | 143.3 | 3.6 | 34.9 | 6.3 |
| 3 5 −1 | 2.0692 | 43.71 | 4 | 222.6 | 8.6 | 63.8 | 20.9 |
| 5 1 1 | 2.0563 | 44.00 | 4 | 289.9 | 14.4 | 49.0 | 12.2 |
| 3 5 −2 | 2.0383 | 44.41 | 4 | 177.8 | 5.3 | 47.1 | 11.1 |
| 2 2 3 | 2.0270 | 44.67 | 4 | 190.1 | 6.0 | 54.4 | 14.6 |
| 0 2 4 | 2.0186 | 44.86 | 4 | 243.2 | 9.7 | 58.8 | 16.9 |
| 1 3 −4 | 2.0125 | 45.01 | 4 | 163.2 | 4.3 | 44.6 | 9.7 |
| 3 3 2 | 2.0096 | 45.08 | 4 | 275.9 | 12.4 | 56.6 | 15.6 |
| 2 4 2 | 2.0068 | 45.14 | 4 | 220.8 | 7.9 | 34.9 | 5.9 |
| 3 5 0 | 1.9874 | 45.61 | 4 | 193.8 | 5.9 | 62.2 | 18.4 |
| 6 2 0 | 1.9534 | 46.45 | 4 | 158.9 | 3.8 | 50.4 | 11.8 |
| 7 1 −5 | 1.9196 | 47.32 | 4 | 187.9 | 5.1 | 41.4 | 7.7 |
| 2 4 −4 | 1.9005 | 47.82 | 4 | 235.6 | 7.9 | 43.6 | 8.3 |
| 6 4 −3 | 1.8957 | 47.95 | 4 | 222.7 | 7.0 | 37.4 | 6.1 |
| 8 0 −2 | 1.8642 | 48.81 | 2 | 314.9 | 6.7 | 28.3 | 1.7 |
| 1 5 −3 | 1.8591 | 48.96 | 4 | 222.1 | 6.6 | 45.2 | 8.6 |
| 5 3 −5 | 1.8566 | 49.03 | 4 | 262.1 | 9.2 | 28.1 | 3.3 |
| 7 3 −4 | 1.8553 | 49.06 | 4 | 185.4 | 4.6 | 101.0 | 43.0 |
| 0 6 1 | 1.8415 | 49.45 | 4 | 228.0 | 6.8 | 41.4 | 7.1 |
| 2 6 −1 | 1.8303 | 49.78 | 4 | 102.2 | 1.4 | 48.8 | 9.8 |
| 3 5 1 | 1.8270 | 49.87 | 4 | 195.6 | 4.9 | 42.3 | 7.3 |
| 6 4 −1 | 1.8159 | 50.20 | 4 | 221.1 | 6.2 | 13.5 | 0.7 |
| 5 5 −3 | 1.7927 | 50.89 | 4 | 189.6 | 4.4 | 77.7 | 24.0 |
| 5 5 −1 | 1.7842 | 51.15 | 4 | 245.8 | 7.4 | 10.5 | 0.4 |
| 6 0 −6 | 1.7777 | 51.36 | 2 | 289.9 | 5.1 | 86.8 | 14.7 |
| 2 6 −2 | 1.7771 | 51.38 | 4 | 127.0 | 1.9 | 44.4 | 7.7 |
| 5 1 −6 | 1.7684 | 51.64 | 4 | 247.6 | 7.3 | 58.5 | 13.2 |
| 4 0 −6 | 1.7670 | 51.69 | 2 | 194.2 | 2.2 | 57.5 | 6.4 |
| 7 3 −1 | 1.7654 | 51.74 | 4 | 254.6 | 7.7 | 14.5 | 0.8 |
| 7 1 0 | 1.7624 | 51.83 | 4 | 113.3 | 1.5 | 52.0 | 10.4 |
| 2 0 4 | 1.7466 | 52.34 | 2 | 412.3 | 9.8 | 90.7 | 15.6 |
| 1 3 4 | 1.7279 | 52.95 | 4 | 175.5 | 3.5 | 42.6 | 6.7 |
| 2 4 3 | 1.7220 | 53.14 | 4 | 40.0 | 0.2 | 57.1 | 12.0 |
| 0 4 4 | 1.7169 | 53.31 | 4 | 72.8 | 0.6 | 56.8 | 11.8 |
| 6 2 1 | 1.7113 | 53.50 | 4 | 46.3 | 0.2 | 42.3 | 6.5 |
| 9 1 −4 | 1.7023 | 53.81 | 4 | 115.6 | 1.5 | 48.3 | 8.4 |
| 3 3 3 | 1.6963 | 54.02 | 4 | 140.8 | 2.1 | 42.8 | 6.6 |
| 4 6 −2 | 1.6913 | 54.19 | 4 | 210.3 | 4.7 | 67.2 | 16.2 |
| 1 5 3 | 1.6775 | 54.67 | 4 | 169.2 | 3.0 | 48.1 | 8.2 |
| 5 5 0 | 1.6766 | 54.70 | 4 | 40.0 | 0.2 | 50.5 | 9.0 |
| 1 3 −5 | 1.6752 | 54.75 | 4 | 247.7 | 6.4 | 60.4 | 12.8 |
| 2 6 −3 | 1.6630 | 55.19 | 4 | 192.9 | 3.8 | 57.8 | 11.6 |
| 8 0 −6 | 1.6577 | 55.38 | 2 | 115.0 | 0.7 | 74.0 | 9.5 |
| 0 2 5 | 1.6533 | 55.54 | 4 | 111.5 | 1.3 | 64.1 | 14.1 |
| 8 2 −1 | 1.6509 | 55.63 | 4 | 224.0 | 5.1 | 92.7 | 29.5 |
| 4 4 2 | 1.6457 | 55.82 | 4 | 191.5 | 3.7 | 75.6 | 19.5 |
| 4 6 −3 | 1.6385 | 56.08 | 4 | 241.8 | 5.8 | 46.4 | 7.3 |
| 5 3 −6 | 1.6173 | 56.89 | 4 | 79.5 | 0.6 | 74.6 | 18.4 |
| 7 3 0 | 1.6127 | 57.06 | 4 | 215.8 | 4.4 | 65.4 | 14.1 |
| 8 4 −3 | 1.5977 | 57.65 | 4 | 170.0 | 2.7 | 43.7 | 6.2 |
| 0 6 3 | 1.5773 | 58.47 | 4 | 65.9 | 0.4 | 59.8 | 11.4 |
| 9 3 −4 | 1.5663 | 58.92 | 4 | 186.8 | 3.1 | 56.8 | 10.1 |
| 8 0 0 | 1.5612 | 59.13 | 2 | 128.1 | 0.7 | 64.9 | 6.6 |
| 8 4 −2 | 1.5563 | 59.33 | 4 | 81.5 | 0.6 | 64.3 | 12.8 |
| 9 3 −3 | 1.5561 | 59.34 | 4 | 110.1 | 1.1 | 63.4 | 12.5 |
| 10 0 −4 | 1.5522 | 59.51 | 2 | 141.1 | 0.9 | 83.6 | 10.8 |
| 6 0 2 | 1.5498 | 59.61 | 2 | 247.0 | 2.6 | 68.4 | 7.2 |
| 3 7 −1 | 1.5408 | 59.99 | 4 | 124.6 | 1.3 | 49.2 | 7.4 |
| 3 5 −5 | 1.5381 | 60.11 | 4 | 361.4 | 11.0 | 129.3 | 50.8 |
| 3 7 −2 | 1.5279 | 60.55 | 4 | 139.3 | 1.6 | 50.6 | 7.7 |
| 9 3 −5 | 1.5267 | 60.60 | 4 | 149.4 | 1.9 | 55.4 | 9.2 |
| 6 6 −3 | 1.5168 | 61.04 | 4 | 48.0 | 0.2 | 48.9 | 7.1 |
| 6 4 1 | 1.5157 | 61.09 | 4 | 118.3 | 1.1 | 58.9 | 10.3 |
| 5 1 −7 | 1.5098 | 61.36 | 4 | 69.8 | 0.4 | 59.9 | 10.6 |
| 4 6 1 | 1.5050 | 61.57 | 4 | 192.1 | 3.0 | 57.4 | 9.7 |
| 9 3 −2 | 1.4989 | 61.85 | 4 | 156.9 | 2.0 | 66.1 | 12.7 |
| 5 1 3 | 1.4848 | 62.50 | 4 | 150.3 | 1.8 | 76.5 | 16.8 |
| 6 2 −7 | 1.4814 | 62.66 | 4 | 162.2 | 2.0 | 57.6 | 9.5 |
| 1 7 2 | 1.4663 | 63.38 | 4 | 161.3 | 2.0 | 70.6 | 14.0 |
| 4 4 3 | 1.4431 | 64.52 | 4 | 231.1 | 3.9 | 50.7 | 7.0 |
| 5 7 −2 | 1.4331 | 65.03 | 4 | 230.7 | 3.8 | 53.7 | 7.8 |
| 3 7 1 | 1.4326 | 65.05 | 4 | 155.5 | 1.7 | 74.8 | 15.2 |
| 0 6 4 | 1.4204 | 65.68 | 4 | 191.1 | 2.5 | 52.2 | 7.3 |
| 7 3 −7 | 1.4127 | 66.09 | 4 | 207.1 | 2.9 | 84.6 | 19.0 |
| 0 2 6 | 1.3961 | 66.97 | 4 | 222.4 | 3.3 | 69.7 | 12.6 |
| 0 8 1 | 1.3950 | 67.03 | 4 | 66.3 | 0.3 | 49.1 | 6.3 |
| 4 6 2 | 1.3793 | 67.90 | 4 | 162.5 | 1.7 | 58.5 | 8.7 |
| 2 8 0 | 1.3787 | 67.93 | 4 | 176.1 | 2.0 | 60.4 | 9.3 |
| 8 4 0 | 1.3667 | 68.62 | 4 | 188.3 | 2.3 | 50.4 | 6.4 |
| 9 5 −3 | 1.3632 | 68.81 | 4 | 145.4 | 1.3 | 54.5 | 7.4 |
| 8 2 1 | 1.3571 | 69.17 | 4 | 179.2 | 2.0 | 59.0 | 8.7 |
| 8 6 −3 | 1.3507 | 69.54 | 4 | 220.3 | 3.0 | 70.8 | 12.4 |

## Limits

As a test, six supercells were drawn from the harmonic phonons' own distribution of displacements, with zero-point motion. This is the rms force that the harmonic constants miss in them, as a share of the whole, at the first of 100, 300 and 600 K where it passes 40%. A large share need not shift an element's mean frequency much.

| T (K) | All atoms of S6 | Cl | Pt | Pb |
| --- | --- | --- | --- | --- |
| 300 | 31% | 32% | 19% | 44% |
| 600 | 44% | 44% | 27% | 58% |

Texture, absorption, anomalous scattering and diffuse scattering are left out. With the force constants interpolated between the supercell's own wave vectors, S6 has imaginary modes down to 0.06i THz, which are left out of any sum that meets them. At q = (−1/9, 0, 1/9) in the conventional cell's reciprocal axes, interpolation gives 0.06i THz, and a supercell that holds that wave vector gives 0.14 THz. So that mode is an artefact of the interpolation. In S6 44% of the rms force at 600 K isn't harmonic, so its values at that temperature and above are rough. For Pb in S6 44% of the rms force isn't harmonic at 300 K, so that element's motion is rough from there. No separate long-range electric term is added to the phonons, so the splitting of longitudinal from transverse optical modes is missing at Γ and rough near it.
